# Phonon polaritons: Li4MgN2O8, polymorph F1

The nominal charges in Li4MgN2O8 are Li +1, Mg +2, N +5 and O -2.

## Ordering F1-1 (P-1)

It stands for 88% of the polymorph at 300 K. Its modes are its own, so what follows isn't averaged with other orderings.

The modes are from r²SCAN+rVV10, and the response to a field from r²SCAN, in our DFT code.

Light and a polar vibration of the same frequency mix into a phonon polariton. Its wave vector is k = 2πν√ε(ν), where ε(ν) is ε∞ plus each mode's S/(ν₀² − ν²). The strengths S follow from the Born charges and the modes, and are printed in the log of the infrared spectrum.

With ε∞ of 2.353, 3.001 and 3.100 along x, y and z, and without damping, these give the following. A dash marks a negative permittivity, at which no wave travels. Only the diagonal is used, which is approximate in a crystal of this low symmetry.

| cm⁻¹ | ε xx | ε yy | ε zz | k/2π along x, y, z's fields (cm⁻¹) |
| --- | --- | --- | --- | --- |
| 25.4 | 6.10 | 10.48 | 8.03 | 63 82 72 |
| 50.4 | 153.26 | 11.17 | 8.31 | 624 168 145 |
| 75.4 | 5.30 | 12.18 | 8.95 | 174 263 226 |
| 100.4 | 7.29 | 20.06 | 11.25 | 271 450 337 |
| 125.4 | 8.54 | 12.56 | 7.31 | 367 445 339 |
| 150.4 | 3.65 | 67.66 | 1.41 | 287 1237 179 |
| 175.4 | 3.79 | -10.68 | 4.97 | 342 – 391 |
| 200.4 | 4.20 | 17.88 | 7.31 | 411 847 542 |
| 225.4 | 5.05 | 4.84 | 6.49 | 506 496 574 |
| 250.4 | 5.30 | 7.63 | 7.39 | 577 692 681 |
| 275.4 | 5.97 | 12.26 | 8.33 | 673 964 795 |
| 300.4 | 7.75 | 117.71 | 11.22 | 836 3259 1006 |
| 325.4 | 15.60 | -2.98 | 11.58 | 1285 – 1107 |
| 350.4 | 1.27 | 4.52 | 19.56 | 395 745 1550 |
| 375.4 | 3.99 | 0.05 | 0.87 | 750 80 349 |
| 400.4 | 4.35 | 6.13 | 118.51 | 835 991 4359 |
| 425.4 | 8.68 | 8.30 | -10.22 | 1253 1226 – |
| 450.4 | 7.37 | 45.25 | -2.74 | 1223 3030 – |
| 475.4 | 9.84 | -10.95 | 0.04 | 1491 – 97 |
| 500.4 | -50.92 | -4.10 | 2.06 | – – 718 |
| 525.4 | -7.57 | 0.71 | 52.57 | – 442 3809 |
| 550.4 | -2.60 | 0.19 | 3.29 | – 240 998 |
| 575.4 | -1.89 | -0.68 | 9.39 | – – 1764 |
| 600.4 | -0.69 | 0.35 | -15.19 | – 357 – |
| 625.4 | -0.04 | 0.86 | -2.08 | – 581 – |
| 650.4 | 0.43 | 1.21 | -0.15 | 424 716 – |
| 675.4 | 0.77 | 1.48 | 0.70 | 591 822 565 |
| 700.4 | 1.08 | 1.70 | 1.21 | 727 913 771 |
| 725.4 | 1.23 | 1.85 | 1.56 | 806 988 905 |
| 750.4 | 1.47 | 2.01 | 1.82 | 911 1064 1013 |
| 775.4 | 1.80 | 2.14 | 2.03 | 1040 1134 1104 |
| 800.4 | 3.51 | 2.25 | 2.21 | 1499 1200 1189 |
| 825.4 | 0.67 | 2.34 | 2.28 | 674 1263 1247 |
| 850.4 | 1.26 | 2.44 | 2.46 | 954 1328 1333 |
| 875.4 | 1.45 | 2.52 | 2.57 | 1055 1389 1402 |
| 900.4 | 1.57 | 2.59 | 2.67 | 1129 1450 1470 |
| 925.4 | 1.66 | 2.66 | 2.76 | 1192 1510 1536 |
| 950.4 | 1.73 | 2.73 | 2.84 | 1249 1570 1602 |
| 975.4 | 1.79 | 2.79 | 2.92 | 1303 1630 1667 |
| 1000.4 | 1.84 | 2.85 | 3.00 | 1356 1690 1733 |
| 1025.4 | 1.88 | 2.92 | 3.08 | 1406 1751 1799 |
| 1050.4 | 1.92 | 2.98 | 3.16 | 1457 1814 1868 |
| 1075.4 | 1.97 | 3.07 | 3.26 | 1509 1883 1943 |
| 1100.4 | 1.95 | 2.91 | 3.11 | 1536 1877 1942 |
| 1125.4 | 2.01 | 3.13 | 3.36 | 1597 1990 2063 |
| 1150.4 | 2.05 | 3.21 | 3.47 | 1647 2061 2143 |
| 1175.4 | 2.08 | 3.29 | 3.58 | 1696 2133 2225 |
| 1200.4 | 2.11 | 3.38 | 3.71 | 1745 2208 2313 |
| 1225.4 | 2.15 | 3.49 | 3.87 | 1796 2289 2409 |
| 1250.4 | 2.18 | 3.62 | 4.06 | 1848 2378 2519 |
| 1275.4 | 2.23 | 3.78 | 4.31 | 1904 2478 2649 |
| 1300.4 | 2.28 | 3.99 | 4.67 | 1964 2596 2811 |
| 1325.4 | 2.36 | 4.29 | 5.24 | 2035 2744 3033 |
| 1350.4 | 2.48 | 4.76 | 6.27 | 2128 2946 3381 |
| 1375.4 | 2.77 | 5.70 | 9.04 | 2291 3284 4135 |
| 1400.4 | 4.34 | 9.81 | 25.44 | 2917 4387 7064 |
| 1425.4 | 0.58 | 7.19 | -3.73 | 1088 3823 – |
| 1450.4 | 1.55 | -526.03 | -163.11 | 1806 – – |
| 1475.4 | 1.81 | -3.52 | -1.35 | 1987 – – |
| 1500.4 | 1.95 | -0.47 | 0.21 | 2096 – 686 |
| 1525.4 | 2.12 | 0.59 | 0.90 | 2220 1167 1445 |
| 1550.4 | 1.62 | 1.13 | 1.30 | 1975 1648 1769 |
| 1575.4 | 1.94 | 1.46 | 1.57 | 2192 1906 1976 |
| 1600.4 | 2.00 | 1.69 | 1.77 | 2263 2082 2129 |
| 1625.4 | 2.04 | 1.86 | 1.92 | 2319 2215 2252 |
| 1650.4 | 2.06 | 1.98 | 2.04 | 2369 2325 2355 |
| 1675.4 | 2.08 | 2.08 | 2.13 | 2417 2419 2446 |
| 1700.4 | 2.10 | 2.17 | 2.21 | 2463 2502 2529 |
| 1725.4 | 2.11 | 2.23 | 2.28 | 2507 2578 2604 |
| 1750.4 | 2.12 | 2.29 | 2.34 | 2551 2649 2675 |
| 1775.4 | 2.13 | 2.34 | 2.39 | 2594 2715 2742 |
| 1800.4 | 2.14 | 2.38 | 2.43 | 2636 2778 2806 |
| 1825.4 | 2.15 | 2.42 | 2.47 | 2679 2839 2868 |
| 1850.4 | 2.16 | 2.45 | 2.50 | 2720 2897 2927 |
| 1875.4 | 2.17 | 2.48 | 2.53 | 2762 2954 2985 |
| 1900.4 | 2.18 | 2.51 | 2.56 | 2803 3010 3042 |
| 1925.4 | 2.18 | 2.53 | 2.59 | 2844 3064 3097 |

Where some of the whole tensor's principal values are negative and others positive the crystal is hyperbolic, and guides light on cones. These are the ranges over which the number of negative values stays the same, leaving out those narrower than 3 cm⁻¹:

| From (cm⁻¹) | To (cm⁻¹) | Signs |
| --- | --- | --- |
| 117 | 123 | one principal value negative |
| 140 | 145 | two negative |
| 160 | 167 | one principal value negative |
| 173 | 181 | one principal value negative |
| 185 | 189 | one principal value negative |
| 304 | 318 | one principal value negative |
| 318 | 331 | one principal value negative |
| 337 | 343 | one principal value negative |
| 344 | 348 | one principal value negative |
| 362 | 365 | one principal value negative |
| 366 | 372 | one principal value negative |
| 393 | 402 | one principal value negative |
| 407 | 413 | one principal value negative |
| 414 | 431 | one principal value negative |
| 433 | 440 | one principal value negative |
| 440 | 448 | two negative |
| 448 | 455 | one principal value negative |
| 455 | 464 | two negative |
| 465 | 475 | two negative |
| 475 | 485 | one principal value negative |
| 487 | 497 | one principal value negative |
| 498 | 508 | two negative |
| 508 | 513 | one principal value negative |
| 513 | 526 | two negative |
| 526 | 530 | all three negative |
| 533 | 536 | one principal value negative |
| 537 | 547 | two negative |
| 547 | 561 | one principal value negative |
| 562 | 577 | two negative |
| 577 | 588 | two negative |
| 589 | 593 | one principal value negative |
| 593 | 606 | two negative |
| 606 | 627 | two negative |
| 627 | 654 | one principal value negative |
| 808 | 817 | one principal value negative |
| 1411 | 1418 | two negative |
| 1424 | 1428 | one principal value negative |
| 1429 | 1450 | one principal value negative |
| 1450 | 1472 | two negative |
| 1473 | 1521 | one principal value negative |

A flat face binds a surface polariton near where ε rises through −1, and a small sphere resonates where it rises through −2. Taking each axis as if it were isotropic, and leaving out crossings that lie within 1 cm⁻¹ of a mode with strength along that axis:

| Axis | ε = −1 (cm⁻¹) | ε = −2 (cm⁻¹) |
| --- | --- | --- |
| x | 53, 107, 134, 144, 156, 343, 347, 365, 395, 444, 458, 508, 556, 814, 1416, 1422 | 52, 134, 144, 155, 342, 346, 364, 394, 444, 458, 508, 553, 575, 579, 812, 1415 |
| y | 119, 158, 167, 180, 188, 205, 330, 336, 359, 375, 397, 511, 524, 530, 542, 572, 1412, 1493 | 119, 158, 167, 187, 205, 327, 359, 375, 397, 496, 509, 521, 527, 539, 568, 1484 |
| z | 120, 186, 375, 530, 636, 1434, 1479 | 120, 186, 374, 456, 529, 626, 1427, 1432, 1470 |

With a break of under 0.5 cm⁻¹ taken as none, the widest band in which ε is under −1 is 513.4–556.5 cm⁻¹ along x, 1450.1–1493.2 cm⁻¹ along y and 402.6–464.3 cm⁻¹ along z. Such a band can end within 1 cm⁻¹ of a mode, and so at a crossing that the table leaves out.

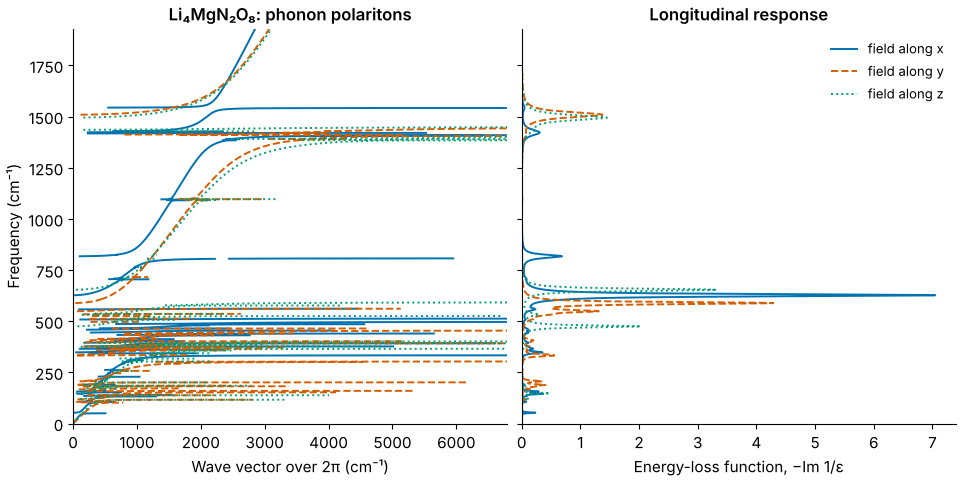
Left: the dispersion of light in ordering F1-1 (P-1), without damping, for a field along each Cartesian axis. No wave travels where a curve is missing. Right: the energy-loss function with the assumed widths, which peaks at the longitudinal frequencies.

The widest ranges over which it is hyperbolic without a break, on a grid with steps of 0.32 cm⁻¹, are 393–526, 531–654 and 1407–1521 cm⁻¹.

## Ordering F1-4 (P1)

It stands for 11% of the polymorph at 300 K. Its modes are its own, so what follows isn't averaged with other orderings.

The modes are from r²SCAN+rVV10, and the response to a field from r²SCAN, in our DFT code.

Light and a polar vibration of the same frequency mix into a phonon polariton. Its wave vector is k = 2πν√ε(ν), where ε(ν) is ε∞ plus each mode's S/(ν₀² − ν²). The strengths S follow from the Born charges and the modes, and are printed in the log of the infrared spectrum.

With ε∞ of 2.357, 3.004 and 3.106 along x, y and z, and without damping, these give the following. A dash marks a negative permittivity, at which no wave travels. Only the diagonal is used, which is approximate in a crystal of this low symmetry.

| cm⁻¹ | ε xx | ε yy | ε zz | k/2π along x, y, z's fields (cm⁻¹) |
| --- | --- | --- | --- | --- |
| 25.4 | 6.19 | 8.65 | 8.12 | 63 75 72 |
| 50.4 | 15.78 | 9.63 | 8.41 | 200 156 146 |
| 75.4 | 5.47 | 9.30 | 9.11 | 176 230 228 |
| 100.4 | 7.60 | 11.25 | 11.91 | 277 337 346 |
| 125.4 | 9.40 | 8.83 | 1.09 | 385 373 131 |
| 150.4 | 0.05 | -1.37 | -0.47 | 34 – – |
| 175.4 | 3.70 | 11.89 | 5.10 | 337 605 396 |
| 200.4 | 4.41 | 8.16 | 4.56 | 421 573 428 |
| 225.4 | 4.48 | -0.97 | 6.83 | 477 – 589 |
| 250.4 | 5.46 | 7.26 | 7.70 | 585 675 695 |
| 275.4 | 7.28 | 13.68 | 8.19 | 743 1019 788 |
| 300.4 | 7.75 | 16.01 | 9.51 | 836 1202 926 |
| 325.4 | 18.55 | -1.03 | 11.46 | 1402 – 1102 |
| 350.4 | 2.18 | 7.43 | 23.02 | 518 955 1681 |
| 375.4 | 5.48 | 9.19 | 41.68 | 879 1138 2423 |
| 400.4 | 5.20 | -19.07 | -255.61 | 913 – – |
| 425.4 | 10.03 | -1.28 | -8.99 | 1347 – – |
| 450.4 | 8.85 | 4.48 | -2.94 | 1340 953 – |
| 475.4 | 44.27 | -0.66 | 0.01 | 3163 – 39 |
| 500.4 | -15.38 | -3.91 | 2.01 | – – 710 |
| 525.4 | -7.58 | -2.57 | 5.19 | – – 1196 |
| 550.4 | -1.74 | -0.46 | 3.95 | – – 1093 |
| 575.4 | -1.55 | -0.38 | 16.95 | – – 2369 |
| 600.4 | -0.45 | 0.73 | 8.38 | – 513 1739 |
| 625.4 | 0.08 | 0.35 | -1.76 | 182 368 – |
| 650.4 | 0.50 | 1.03 | 0.03 | 462 660 122 |
| 675.4 | 0.82 | 1.37 | 0.81 | 611 790 609 |
| 700.4 | 1.11 | 1.62 | 1.29 | 739 891 794 |
| 725.4 | 1.26 | 1.79 | 1.61 | 814 971 921 |
| 750.4 | 1.49 | 1.96 | 1.86 | 916 1052 1025 |
| 775.4 | 1.80 | 2.10 | 2.06 | 1042 1124 1112 |
| 800.4 | 3.90 | 2.22 | 2.24 | 1581 1193 1199 |
| 825.4 | 0.71 | 2.32 | 2.36 | 695 1258 1268 |
| 850.4 | 1.28 | 2.42 | 2.48 | 961 1322 1339 |
| 875.4 | 1.47 | 2.50 | 2.59 | 1061 1385 1408 |
| 900.4 | 1.58 | 2.58 | 2.68 | 1133 1446 1475 |
| 925.4 | 1.67 | 2.65 | 2.77 | 1196 1507 1541 |
| 950.4 | 1.74 | 2.72 | 2.86 | 1253 1567 1606 |
| 975.4 | 1.79 | 2.78 | 2.94 | 1306 1628 1671 |
| 1000.4 | 1.84 | 2.85 | 3.01 | 1358 1688 1737 |
| 1025.4 | 1.89 | 2.91 | 3.09 | 1409 1750 1803 |
| 1050.4 | 1.93 | 2.98 | 3.18 | 1459 1814 1872 |
| 1075.4 | 1.98 | 3.07 | 3.28 | 1511 1885 1948 |
| 1100.4 | 1.95 | 2.79 | 3.05 | 1536 1838 1922 |
| 1125.4 | 2.02 | 3.12 | 3.37 | 1599 1988 2066 |
| 1150.4 | 2.05 | 3.21 | 3.48 | 1649 2060 2146 |
| 1175.4 | 2.09 | 3.29 | 3.59 | 1698 2132 2228 |
| 1200.4 | 2.12 | 3.38 | 3.72 | 1747 2208 2317 |
| 1225.4 | 2.15 | 3.49 | 3.88 | 1798 2289 2413 |
| 1250.4 | 2.19 | 3.62 | 4.07 | 1850 2378 2524 |
| 1275.4 | 2.23 | 3.78 | 4.33 | 1905 2479 2654 |
| 1300.4 | 2.29 | 3.99 | 4.70 | 1966 2598 2818 |
| 1325.4 | 2.36 | 4.29 | 5.27 | 2037 2747 3043 |
| 1350.4 | 2.49 | 4.78 | 6.34 | 2130 2952 3399 |
| 1375.4 | 2.78 | 5.76 | 9.20 | 2293 3302 4171 |
| 1400.4 | 4.57 | 12.11 | 38.48 | 2995 4873 8687 |
| 1425.4 | 0.62 | 8.05 | -4.13 | 1122 4043 – |
| 1450.4 | 2.11 | 565.73 | 181.76 | 2107 34498 19554 |
| 1475.4 | 1.86 | -3.43 | -1.33 | 2011 – – |
| 1500.4 | 1.91 | -0.55 | 0.23 | 2075 – 714 |
| 1525.4 | 2.10 | 0.59 | 0.92 | 2213 1169 1462 |
| 1550.4 | 1.64 | 1.11 | 1.30 | 1984 1635 1770 |
| 1575.4 | 1.94 | 1.46 | 1.58 | 2196 1904 1982 |
| 1600.4 | 2.01 | 1.69 | 1.78 | 2267 2081 2135 |
| 1625.4 | 2.04 | 1.86 | 1.93 | 2322 2215 2257 |
| 1650.4 | 2.07 | 1.98 | 2.04 | 2372 2325 2360 |
| 1675.4 | 2.09 | 2.08 | 2.14 | 2420 2419 2451 |
| 1700.4 | 2.10 | 2.17 | 2.22 | 2466 2503 2533 |
| 1725.4 | 2.12 | 2.23 | 2.29 | 2510 2579 2609 |
| 1750.4 | 2.13 | 2.29 | 2.34 | 2554 2649 2679 |
| 1775.4 | 2.14 | 2.34 | 2.39 | 2597 2716 2746 |
| 1800.4 | 2.15 | 2.38 | 2.44 | 2639 2779 2810 |
| 1825.4 | 2.16 | 2.42 | 2.48 | 2681 2840 2872 |
| 1850.4 | 2.17 | 2.45 | 2.51 | 2723 2898 2931 |
| 1875.4 | 2.17 | 2.48 | 2.54 | 2765 2955 2989 |
| 1900.4 | 2.18 | 2.51 | 2.57 | 2806 3011 3046 |
| 1925.4 | 2.19 | 2.53 | 2.59 | 2847 3065 3101 |

Where some of the whole tensor's principal values are negative and others positive the crystal is hyperbolic, and guides light on cones. These are the ranges over which the number of negative values stays the same, leaving out those narrower than 3 cm⁻¹:

| From (cm⁻¹) | To (cm⁻¹) | Signs |
| --- | --- | --- |
| 122 | 126 | one principal value negative |
| 139 | 145 | one principal value negative |
| 215 | 220 | one principal value negative |
| 221 | 227 | one principal value negative |
| 303 | 313 | one principal value negative |
| 313 | 321 | one principal value negative |
| 329 | 334 | one principal value negative |
| 338 | 344 | one principal value negative |
| 345 | 348 | one principal value negative |
| 396 | 401 | one principal value negative |
| 401 | 405 | two negative |
| 412 | 416 | one principal value negative |
| 419 | 427 | two negative |
| 435 | 443 | one principal value negative |
| 447 | 461 | one principal value negative |
| 462 | 468 | one principal value negative |
| 468 | 473 | two negative |
| 476 | 480 | one principal value negative |
| 485 | 488 | one principal value negative |
| 488 | 493 | two negative |
| 496 | 501 | two negative |
| 508 | 513 | two negative |
| 513 | 517 | two negative |
| 520 | 530 | two negative |
| 534 | 538 | two negative |
| 541 | 551 | two negative |
| 552 | 560 | one principal value negative |
| 560 | 581 | two negative |
| 582 | 588 | two negative |
| 588 | 594 | all three negative |
| 594 | 598 | two negative |
| 598 | 602 | one principal value negative |
| 602 | 605 | two negative |
| 607 | 616 | two negative |
| 617 | 620 | all three negative |
| 623 | 650 | one principal value negative |
| 810 | 817 | one principal value negative |
| 1404 | 1410 | one principal value negative |
| 1413 | 1418 | two negative |
| 1422 | 1433 | one principal value negative |
| 1436 | 1450 | one principal value negative |
| 1451 | 1471 | two negative |
| 1472 | 1488 | one principal value negative |
| 1488 | 1494 | one principal value negative |
| 1494 | 1521 | one principal value negative |

A flat face binds a surface polariton near where ε rises through −1, and a small sphere resonates where it rises through −2. Taking each axis as if it were isotropic, and leaving out crossings that lie within 1 cm⁻¹ of a mode with strength along that axis:

| Axis | ε = −1 (cm⁻¹) | ε = −2 (cm⁻¹) |
| --- | --- | --- |
| x | 54, 138, 347, 434, 493, 517, 552, 585, 814, 1418 | 54, 137, 346, 434, 493, 516, 550, 567, 813, 1417 |
| y | 214, 299, 320, 325, 356, 364, 386, 406, 409, 413, 426, 446, 473, 479, 535, 548, 569, 590, 619, 1406, 1491, 1496 | 214, 225, 299, 319, 325, 356, 363, 386, 406, 413, 425, 473, 479, 529, 545, 565, 589, 618, 1406, 1483 |
| z | 125, 146, 356, 383, 398, 465, 534, 596, 605, 633, 1432, 1434, 1479 | 125, 383, 398, 456, 534, 595, 605, 624, 1429, 1470 |

With a break of under 0.5 cm⁻¹ taken as none, the widest band in which ε is under −1 is 553.9–585.5 cm⁻¹ along x, 1450.7–1487.3 cm⁻¹ along y and 400.0–437.8 cm⁻¹ along z. Such a band can end within 1 cm⁻¹ of a mode, and so at a crossing that the table leaves out.

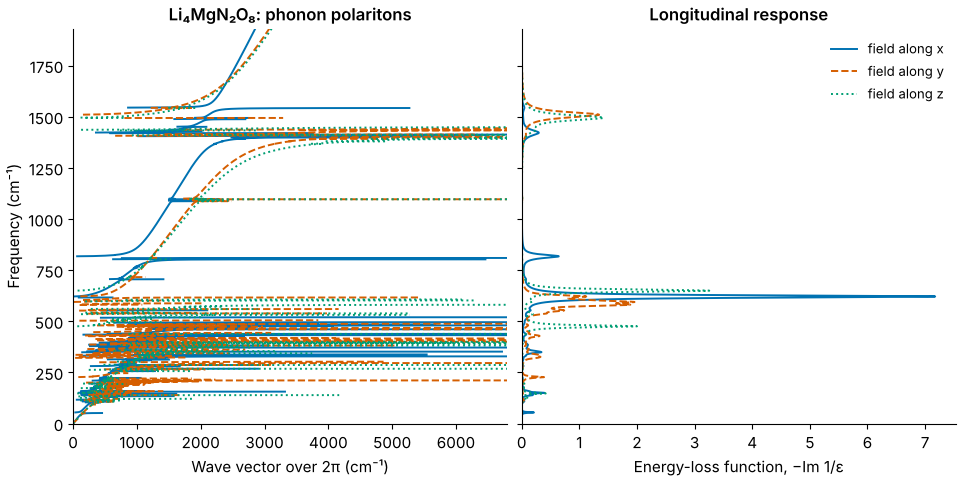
Left: the dispersion of light in ordering F1-4 (P1), without damping, for a field along each Cartesian axis. No wave travels where a curve is missing. Right: the energy-loss function with the assumed widths, which peaks at the longitudinal frequencies.

The widest ranges over which it is hyperbolic without a break, on a grid with steps of 0.32 cm⁻¹, are 1404–1521, 394–476 and 534–588 cm⁻¹.
